# Growing a film: the amorphous limit and substrates: Sr6Eu3Mn2CoCl24, polymorph S943

The nominal charges in Sr6Eu3Mn2CoCl24 are Sr +2, Eu +2, Mn +2, Co +2 and Cl -1.

Five copies of S1, of 108 atoms each, were melted in the learned potential at 2000 K, which is superheated and no melting point, and held there for 8 ps. Each liquid was relaxed as it stood, and also cooled from 1500 to 400 K at 34.4 K/ps and then relaxed.

To melt it, the crystal was expanded and heated in steps. The slowest element's mean square displacement in each step, as the median of the five, and then in each held liquid over its second half:
```
1200 K  1.18 Å²
1600 K  3.31 Å²
2000 K  8.67 Å²
in the liquids: 7.1 12.0 10.3 7.4 9.7 Å²
```

Energies in meV/atom at 0 K. Strongest Bragg peak (S1 has 0.87; above 0.5 not counted as a glass). Share of the nominal anions bonded to another one.
```
melt  quench   E - E(S1)  V/V(S1)  Bragg peak  paired anions
   1  at once      +57.9     1.03        0.13           0.00
   2  at once      +61.9     1.06        0.16           0.00
   3  at once      +81.5     1.11        0.17           0.00
   4  at once      +61.8     1.06        0.18           0.00
   5  at once      +63.5     1.05        0.17           0.00
   1  cooled       +49.6     1.04        0.15           0.00
   2  cooled       +44.8     1.02        0.17           0.00
   3  cooled       +38.3     1.00        0.13           0.00
   4  cooled       +46.1     1.02        0.13           0.00
   5  cooled       +46.4     1.05        0.12           0.00
at once: 5 glasses, lowest +57.9, mean +65.3, standard deviation 9.3
cooled: 5 glasses, lowest +38.3, mean +45.0, standard deviation 4.2
```

The samples are small and were cooled in picoseconds, so a real amorphous film would lie lower, and the limit is an upper bound. The standard deviation is between melts, and leaves out the error of the potential. Only lattices were compared, with nothing calculated of the interface or of reactions at it. Matches in large cells often arise by chance.

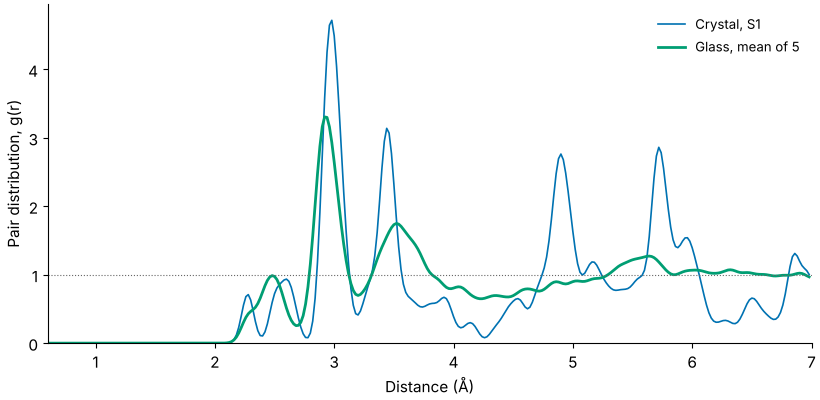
The pair distribution of all atoms in S1 and in the cooled glasses, broadened by 0.05 Å.

Each close polymorph's matches follow. Planes are indexed in the conventional cell on the first line, and a positive strain stretches the film.

```
S943: P1, a b c 9.173 9.870 11.164, angles 95.5 90.3 117.4, from DFT, at this ordering's positions with shared sites taken as one
substrate  face        film plane  cells, film:substrate  area (Å²)  film's strains (%)
Cu         (1 1 1)     (1 -1 0)                     1:20      109.8  +1.77 -1.96
substrates that match: 1 of 29
```

```
F3: P-43m, a b c 6.853 6.853 6.853, angles 90.0 90.0 90.0, from DFT, at this ordering's positions with shared sites taken as one
substrate  face        film plane  cells, film:substrate  area (Å²)  film's strains (%)
KTaO3      (1 1 0)     (1 1 0)                       1:3       67.3  +0.64 +0.64
GaAs       (1 1 0)     (1 1 0)                       1:3       67.7  +0.96 +0.96
Ge         (1 1 0)     (1 1 0)                       1:3       67.8  +1.05 +1.05
SrTiO3     (1 1 0)     (1 1 0)                       1:3       64.4  -1.51 -1.51
GaP        (1 1 0)     (1 1 0)                       1:3       62.8  -2.80 -2.80
Si         (1 1 0)     (1 1 0)                       1:3       62.6  -2.88 -2.88
substrates that match: 12 of 29, the first 6 shown
```

```
S981: P1, a b c 8.726 8.765 12.078, angles 98.3 101.5 93.5, from DFT
substrate  face        film plane  cells, film:substrate  area (Å²)  film's strains (%)
TiO2       (1 1 0)     (0 0 1)                       1:4       76.5  +1.73 -1.47
MgF2       (1 1 0)     (0 0 1)                       1:4       78.8  +2.04 +1.11
GaP        (0 0 1)     (1 0 0)                       1:7      103.5  +0.74 -1.88
Si         (0 0 1)     (1 0 0)                       1:7      103.4  +0.65 -1.96
SrTiO3     (0 0 1)     (1 0 0)                       1:7      106.3  +2.07 -0.58
CaF2       (0 0 1)     (1 0 0)                       1:7      102.5  +0.25 -2.36
substrates that match: 8 of 29, the first 6 shown
```

```
F1: P1, a b c 6.874 8.395 18.136, angles 83.5 80.0 68.1, from DFT, at this ordering's positions with shared sites taken as one
substrate  face        film plane  cells, film:substrate  area (Å²)  film's strains (%)
ZnO        (0 0 0 1)   (0 0 1)                      2:12      108.5  +2.61 -1.25
substrates that match: 1 of 29
```

```
S970: P1, a b c 8.660 8.781 11.763, angles 96.7 98.9 91.3, from DFT
substrate  face        film plane  cells, film:substrate  area (Å²)  film's strains (%)
BaF2       (0 0 1)     (0 0 1)                       1:4       76.0  +1.37 -1.34
SrTiO3     (0 0 1)     (0 0 1)                       1:5       75.9  +1.31 -1.41
NaCl       (0 0 1)     (0 0 1)                       1:5       77.0  +2.04 -0.70
KCl        (0 0 1)     (0 0 1)                       1:4       77.6  +2.43 -0.31
GaP        (0 0 1)     (0 0 1)                       1:5       74.0  -0.02 -2.70
Si         (0 0 1)     (0 0 1)                       1:5       73.8  -0.10 -2.78
substrates that match: 8 of 29, the first 6 shown
```

Those substrates' conventional cells, in Å, as relaxed in r²SCAN+rVV10:
```
Cu       Fm-3m     3.561 3.561 3.561
KTaO3    Pm-3m     3.982 3.982 3.982
GaAs     F-43m     5.649 5.649 5.649
Ge       Fd-3m     5.654 5.654 5.654
SrTiO3   Pm-3m     3.897 3.897 3.897
GaP      F-43m     5.439 5.439 5.439
Si       Fd-3m     5.434 5.434 5.434
TiO2     P4_2/mnm  4.583 4.583 2.951
MgF2     P4_2/mnm  4.595 4.595 3.030
CaF2     Fm-3m     5.413 5.413 5.413
ZnO      P6_3mc    3.231 3.231 5.201
BaF2     Fm-3m     6.166 6.166 6.166
NaCl     Fm-3m     5.551 5.551 5.551
KCl      Fm-3m     6.230 6.230 6.230
```
